# The orderings of MnAg2B12O21 on framework F1

The nominal charges in MnAg2B12O21 are Mn +2, Ag +2, B +3 and O -2. This lists ways in which its elements can be arranged on one framework, each relaxed, atoms and cell together. These energies come from a learned interatomic potential, not from DFT, and are for static structures at zero pressure.

Framework F1 was taken from state S4. In its cell of 36 atoms, Mn and Ag share sites, which gives 3 arrangements. With the shared sites taken as alike it has space group P1, and 1 symmetry operations map the cell on itself. Symmetry leaves 3 distinct ones, and all were relaxed.

The mean cell, in Å and degrees: a 6.765, b 7.134, c 8.360, α 69.8, β 82.9, γ 88.1
Its other atoms, in fractional coordinates:
B 0.872 0.640 0.608
B 0.295 0.739 0.170
B 0.598 0.317 0.129
B 0.842 0.225 0.344
B 0.167 0.806 0.623
B 0.387 0.774 0.861
B 0.123 0.423 0.384
B 0.687 0.329 0.828
B 0.350 0.274 0.969
B 0.913 0.221 0.624
B 0.640 0.801 0.023
B 0.025 0.906 0.349
O 0.005 0.678 0.710
O 0.258 0.714 0.005
O 0.732 0.357 0.985
O 0.999 0.388 0.281
O 0.152 0.287 0.949
O 0.839 0.789 0.039
O 0.841 0.182 0.798
O 0.149 0.887 0.192
O 0.275 0.559 0.322
O 0.715 0.509 0.675
O 0.657 0.321 0.276
O 0.328 0.806 0.705
O 0.090 0.324 0.560
O 0.487 0.260 0.844
O 0.579 0.798 0.875
O 0.164 0.926 0.461
O 0.798 0.168 0.529
O 0.408 0.291 0.115
O 0.504 0.801 0.155
O 0.897 0.725 0.437
O 0.899 0.070 0.281
The shared sites:
1 0.992 0.040 0.000
2 0.572 0.539 0.432
3 0.996 0.532 0.002

Each line gives the elements on the shared sites in that order, the space group before relaxing if it isn't P1, the number of arrangements that symmetry makes the same as this one, the relaxed volume in Å³/atom, and the energy in meV per atom above the lowest state of MnAg2B12O21 that the search found. 

Ag Ag Mn, ×1, 10.39, +25.7
Mn Ag Ag, ×1, 10.24, +10.2
Ag Mn Ag, ×1, 10.59, +56.2

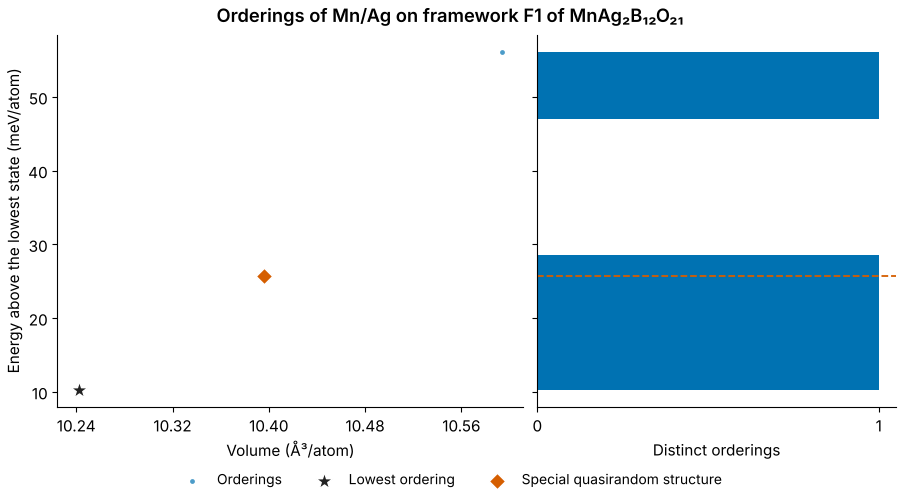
The 3 distinct orderings of Mn/Ag in the 36-atom cell of framework F1 lie from +10.2 to +56.2 meV/atom once relaxed. The special quasirandom structure lies at +25.6. The mean over all arrangements is +30.7.
